# The electronic structure of Si3SnGeO9, state by state (part 2 of 2)

The nominal charges in Si3SnGeO9 are Si +4, Sn +2, Ge +4 and O -2. A search with a learned interatomic potential found its low states, of which a few were chosen to stand for the rest. The states were relaxed in DFT (VASP 6.6.1, r²SCAN+rVV10, PAW, a cutoff of 600 eV, no spin-orbit coupling and no U), keeping their symmetry. They were picked by the potential's energies, as the lowest states of the close polymorphs and of some unlike ones, with samples of the orderings, so some low states are left out. The relaxations used a coarser k-mesh than the final energies and bands. A structure is given by its space group, its conventional cell in Å and degrees, and one atom of each site, with its Wyckoff position and fractional coordinates. Wave vectors and meshes refer to the primitive cell that was calculated, which isn't always the one printed. An atom's neighbours are those within 1.2 times the distance of its nearest, with each distance scaled by the two atoms' covalent radii, and any within the sum of those radii.

F2-19, an ordering of polymorph F2, has 56 atoms in the cell that was calculated.
Its relaxation, from the learned potential's structure, with the volume in Å³/atom, the pressure in GPa, the largest force in eV/Å and the energy in meV/atom above the last step's:
15.160 +1.63 0.375 +2.41
14.859 +1.90 0.374 +1.95
14.772 -0.23 0.202 +0.52
14.970 -0.64 0.228 +0.57
14.938 +0.06 0.065 +0.17
14.796 +0.14 0.091 +0.13
14.832 -0.23 0.040 +0.03
14.725 -0.49 0.351 +1.18
14.799 +0.01 0.057 +0.06
14.808 -0.04 0.048 +0.01
14.807 -0.17 0.103 +0.24
14.821 +0.07 0.035 0.00
Relaxed:
P1; a 9.483, b 9.751, c 11.117, α 87.6, β 69.2, γ 61.0
Si 0.871 0.724 0.312
Si 0.311 0.691 0.395
Si 0.127 0.775 0.688
Si 0.688 0.808 0.603
Si 0.258 0.480 0.247
Si 0.882 0.215 0.312
Si 0.313 0.198 0.391
Si 0.115 0.278 0.686
Si 0.684 0.313 0.605
Si 0.725 0.532 0.750
Si 0.698 0.058 0.260
Si 0.269 0.973 0.250
Sn 0.299 0.149 0.994
Sn 0.686 0.352 0.008
Sn 0.300 0.651 0.986
Sn 0.695 0.854 0.018
Ge 0.299 0.945 0.742
Ge 0.737 0.030 0.754
Ge 0.699 0.550 0.255
Ge 0.297 0.439 0.744
O 0.582 0.043 0.903
O 0.315 0.970 0.887
O 0.824 0.699 0.463
O 0.173 0.797 0.536
O 0.261 0.784 0.742
O 0.709 0.701 0.719
O 0.735 0.944 0.621
O 0.138 0.605 0.707
O 0.292 0.802 0.282
O 0.748 0.704 0.251
O 0.267 0.558 0.367
O 0.841 0.900 0.296
O 0.492 0.890 0.606
O 0.932 0.914 0.777
O 0.507 0.608 0.393
O 0.073 0.593 0.231
O 0.403 0.466 0.108
O 0.679 0.527 0.111
O 0.583 0.544 0.891
O 0.319 0.465 0.886
O 0.828 0.206 0.465
O 0.178 0.297 0.534
O 0.234 0.294 0.754
O 0.720 0.212 0.721
O 0.704 0.464 0.631
O 0.132 0.106 0.707
O 0.275 0.310 0.281
O 0.759 0.190 0.254
O 0.279 0.055 0.367
O 0.867 0.385 0.284
O 0.493 0.368 0.606
O 0.913 0.414 0.759
O 0.510 0.128 0.381
O 0.082 0.078 0.235
O 0.411 0.961 0.110
O 0.684 0.028 0.126
Si has 4 O at 1.59–1.64 Å; Sn has 3 O at 2.06–2.25 Å; Ge has 4 O at 1.71–1.77 Å.
By those neighbours, the Si polyhedra share corners with one another and form sheets; the Sn polyhedra share edges with one another and form isolated groups; no two Ge share an anion. All the bonds between cations and anions together form a three-dimensional network.

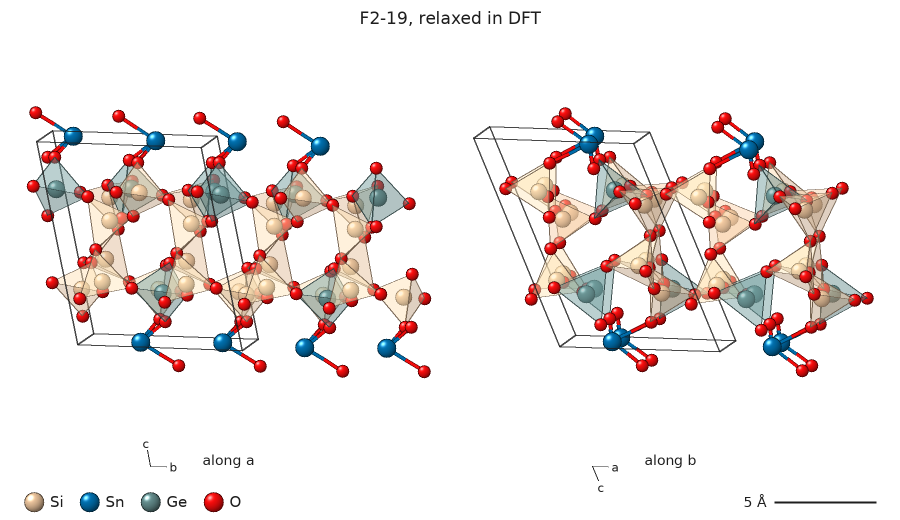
F2-19, relaxed in DFT, seen along a (left) and along b (right), with its conventional cell outlined. Polyhedra are drawn round Si and Ge.

Volume 14.82 Å³/atom. Energy +5.4 meV/atom above DFT's lowest, where the learned potential had +2.4 above its own lowest of these.
On the final k-mesh, 3×3×3, the largest force is 0.035 eV/Å.
The gap is 3.65 eV, and the smallest direct one 3.72 eV.
The valence top lies at k = (0.333, 0.000, 0.000) in the calculated cell's axes, and is, by the weights at the k-mesh's own edge, 54% O p, 26% Sn s and 17% Sn p. Its inverse masses along x, y and z are 0.30, 0.44 and 0.02 per electron mass.
The conduction bottom lies at k = (0.000, 0.000, 0.333) in the calculated cell's axes, and is, by the weights at the k-mesh's own edge, 38% Sn p, 26% O s, 17% O p, 10% Ge s and 5% Si s. Its inverse masses along x, y and z are 1.30, 1.58 and 1.14 per electron mass.
The relaxation and the bands in r²SCAN+rVV10 took 22721 s on 16 CPU cores (AMD EPYC).
In our DFT code, on that code's own k-mesh, r²SCAN without rVV10 gives a gap of 3.64 eV and the hybrid with 35.3% exact exchange 6.01 eV. That share is 1/ε∞, with ε∞ = 2.83 from r²SCAN's linear response for F1-1, since this one's own ε∞ wasn't calculated. Adding the shift gives 6.03 eV.
The density of states per eV and atom, smeared by 0.1 eV, against the energy in eV from the valence top. An orbital's share counts only what lies in the atoms' spheres. Energies with no states are left out. Columns: total, O p, Si p, Sn p.
-8.0: 0.29 0.16 0.03 0.00
-7.8: 0.21 0.12 0.02 0.00
-7.6: 0.11 0.06 0.01 0.00
-7.4: 0.18 0.10 0.02 0.00
-7.2: 0.45 0.25 0.07 0.00
-7.0: 0.58 0.34 0.09 0.00
-6.8: 0.51 0.30 0.07 0.00
-6.6: 0.47 0.27 0.06 0.00
-6.4: 0.42 0.25 0.05 0.00
-6.2: 0.32 0.19 0.03 0.00
-6.0: 0.08 0.05 0.01 0.00
-5.6: 0.09 0.05 0.01 0.00
-5.4: 0.44 0.24 0.03 0.01
-5.2: 0.35 0.19 0.02 0.01
-5.0: 0.34 0.19 0.01 0.00
-4.8: 0.63 0.35 0.02 0.00
-4.6: 0.60 0.35 0.02 0.01
-4.4: 0.74 0.44 0.02 0.01
-4.2: 0.66 0.41 0.02 0.01
-4.0: 0.70 0.45 0.01 0.01
-3.8: 0.79 0.51 0.01 0.01
-3.6: 0.76 0.50 0.01 0.01
-3.4: 0.69 0.46 0.01 0.01
-3.2: 0.75 0.51 0.01 0.01
-3.0: 0.85 0.59 0.01 0.01
-2.8: 0.88 0.62 0.01 0.01
-2.6: 0.98 0.70 0.01 0.01
-2.4: 0.85 0.61 0.01 0.00
-2.2: 0.84 0.62 0.00 0.00
-2.0: 0.73 0.54 0.00 0.00
-1.8: 0.32 0.23 0.00 0.00
-1.6: 0.50 0.36 0.00 0.00
-1.4: 0.09 0.07 0.00 0.00
-1.2: 0.04 0.02 0.00 0.00
-1.0: 0.11 0.04 0.00 0.01
-0.8: 0.07 0.02 0.00 0.01
-0.6: 0.12 0.04 0.00 0.01
-0.4: 0.13 0.05 0.00 0.01
-0.2: 0.14 0.05 0.00 0.01
0.0: 0.10 0.03 0.00 0.01
0.2: 0.01 0.00 0.00 0.00
3.6: 0.01 0.00 0.00 0.00
3.8: 0.03 0.00 0.00 0.01
4.0: 0.09 0.01 0.00 0.02
4.2: 0.11 0.01 0.00 0.03
4.4: 0.19 0.02 0.00 0.05
4.6: 0.21 0.03 0.00 0.04
4.8: 0.20 0.03 0.00 0.04
5.0: 0.16 0.02 0.00 0.03
5.2: 0.17 0.03 0.00 0.03
5.4: 0.16 0.02 0.00 0.03
5.6: 0.18 0.03 0.00 0.04
5.8: 0.23 0.04 0.00 0.05
6.0: 0.25 0.04 0.00 0.06
6.2: 0.19 0.03 0.00 0.04
6.4: 0.15 0.02 0.00 0.02
6.6: 0.15 0.02 0.00 0.02
6.8: 0.23 0.03 0.00 0.03
7.0: 0.22 0.03 0.01 0.02
7.2: 0.25 0.04 0.01 0.02
7.4: 0.23 0.03 0.01 0.02
7.6: 0.26 0.04 0.01 0.01
7.8: 0.25 0.03 0.01 0.01
8.0: 0.35 0.05 0.02 0.01
8.2: 0.44 0.06 0.03 0.01
8.4: 0.49 0.06 0.03 0.01
8.6: 0.57 0.08 0.04 0.01
8.8: 0.63 0.09 0.05 0.01
9.0: 0.59 0.08 0.05 0.01
9.2: 0.54 0.08 0.04 0.01
9.4: 0.52 0.07 0.04 0.01
9.6: 0.54 0.08 0.04 0.01
9.8: 0.48 0.07 0.04 0.01
10.0: 0.50 0.08 0.04 0.01
10.2: 0.46 0.07 0.03 0.01
10.4: 0.38 0.06 0.03 0.01

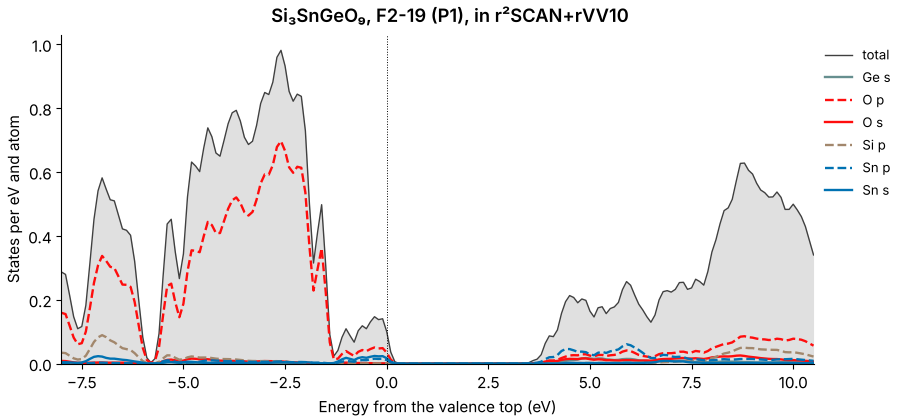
Density of states of F2-19, smeared by 0.1 eV. The gap on the k-mesh is 3.65 eV. The valence top has most weight on O p, and the conduction bottom on Sn p. No bands along a path were calculated for this cell of 56 atoms.

F2-205, an ordering of polymorph F2, has 56 atoms in the cell that was calculated.
Its relaxation, from the learned potential's structure, with the volume in Å³/atom, the pressure in GPa, the largest force in eV/Å and the energy in meV/atom above the last step's:
15.153 +3.51 5.939 +70.32
14.851 +3.82 5.862 +68.76
14.782 +2.42 4.055 +39.76
14.880 +2.10 3.586 +25.52
14.877 +1.44 2.350 +12.81
14.746 +0.87 1.399 +5.19
14.800 +0.22 0.554 +2.59
14.907 +0.08 0.461 +1.61
14.793 -0.02 0.422 +1.13
14.783 +0.09 0.314 +0.96
14.833 +0.12 0.219 +0.30
14.876 -0.37 0.316 +0.38
14.712 +0.04 0.306 +0.51
14.733 +0.16 0.214 +0.31
14.783 +0.03 0.298 +0.23
14.768 +0.02 0.166 +0.13
14.790 +0.02 0.336 +0.24
14.778 +0.06 0.176 +0.04
14.793 -0.02 0.075 -0.03
14.800 -0.16 0.084 -0.04
14.735 +0.13 0.098 +0.01
14.750 -0.20 0.081 -0.03
14.655 +0.14 0.074 +0.07
14.677 +0.03 0.040 0.00
Relaxed:
P1; a 9.471, b 9.701, c 11.044, α 88.1, β 70.0, γ 60.9
Si 0.117 0.786 0.688
Si 0.687 0.801 0.614
Si 0.304 0.945 0.736
Si 0.732 0.026 0.756
Si 0.688 0.564 0.264
Si 0.270 0.461 0.237
Si 0.873 0.235 0.315
Si 0.120 0.284 0.687
Si 0.683 0.309 0.610
Si 0.302 0.447 0.737
Si 0.731 0.526 0.761
Si 0.262 0.973 0.241
Sn 0.302 0.153 0.983
Sn 0.696 0.350 0.017
Sn 0.305 0.647 0.987
Sn 0.687 0.851 0.014
Ge 0.878 0.716 0.315
Ge 0.303 0.694 0.390
Ge 0.313 0.187 0.394
Ge 0.702 0.059 0.262
O 0.586 0.043 0.895
O 0.319 0.977 0.870
O 0.832 0.686 0.476
O 0.148 0.814 0.538
O 0.241 0.814 0.743
O 0.716 0.695 0.730
O 0.718 0.946 0.637
O 0.157 0.606 0.704
O 0.270 0.803 0.262
O 0.735 0.708 0.253
O 0.273 0.535 0.365
O 0.872 0.897 0.294
O 0.493 0.871 0.615
O 0.915 0.912 0.774
O 0.510 0.622 0.392
O 0.087 0.571 0.216
O 0.414 0.454 0.102
O 0.667 0.531 0.133
O 0.588 0.540 0.900
O 0.321 0.475 0.871
O 0.821 0.212 0.466
O 0.149 0.313 0.537
O 0.242 0.314 0.743
O 0.719 0.193 0.719
O 0.712 0.453 0.642
O 0.163 0.103 0.699
O 0.291 0.288 0.261
O 0.751 0.213 0.251
O 0.289 0.024 0.366
O 0.843 0.412 0.296
O 0.488 0.379 0.614
O 0.917 0.408 0.774
O 0.515 0.119 0.405
O 0.075 0.104 0.235
O 0.403 0.962 0.102
O 0.672 0.031 0.122
Si has 4 O at 1.59–1.65 Å; Sn has 3 O at 2.06–2.25 Å; Ge has 4 O at 1.71–1.77 Å.
By those neighbours, the Si polyhedra share corners with one another and form isolated groups and sheets; the Sn polyhedra share edges with one another and form isolated groups; the Ge polyhedra share corners with one another and form isolated groups. All the bonds between cations and anions together form a three-dimensional network.

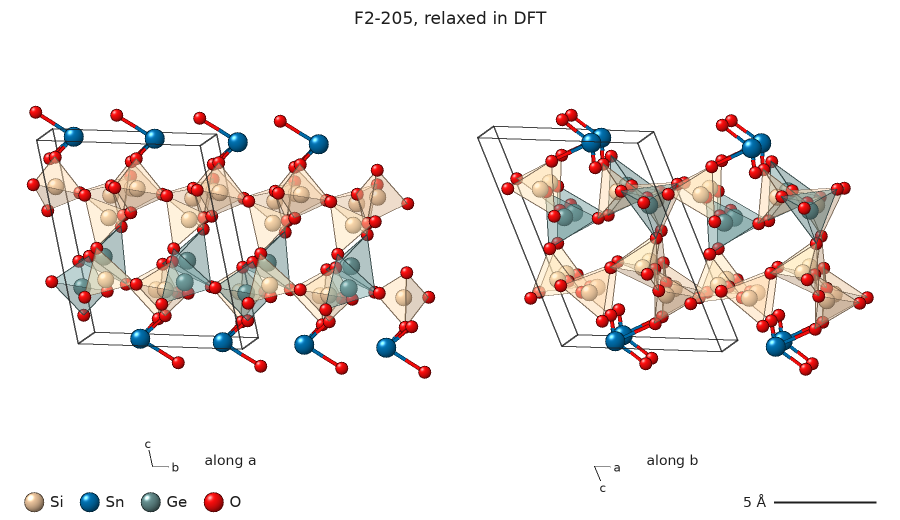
F2-205, relaxed in DFT, seen along a (left) and along b (right), with its conventional cell outlined. Polyhedra are drawn round Si and Ge.

Volume 14.68 Å³/atom. Energy +6.4 meV/atom above DFT's lowest, where the learned potential had +3.5 above its own lowest of these.
On the final k-mesh, 3×3×3, the largest force is 0.039 eV/Å.
The gap is 3.58 eV, and the smallest direct one 3.66 eV.
The valence top lies at k = (0.333, 0.000, 0.000) in the calculated cell's axes, and is, by the weights at the k-mesh's own edge, 53% O p, 27% Sn s and 17% Sn p. Its inverse masses along x, y and z are 0.30, 0.34 and 0.03 per electron mass.
The conduction bottom lies at k = (0.000, 0.000, 0.333) in the calculated cell's axes, and is, by the weights at the k-mesh's own edge, 28% O s, 24% Sn p, 20% Ge s, 20% O p and 4% Si s. Its inverse masses along x, y and z are 1.46, 1.70 and 1.31 per electron mass.
The relaxation and the bands in r²SCAN+rVV10 took 21672 s on 16 CPU cores (AMD EPYC).
In our DFT code, on that code's own k-mesh, r²SCAN without rVV10 gives a gap of 3.57 eV and the hybrid with 35.3% exact exchange 5.99 eV. That share is 1/ε∞, with ε∞ = 2.83 from r²SCAN's linear response for F1-1, since this one's own ε∞ wasn't calculated. Adding the shift gives 6.01 eV.
The density of states per eV and atom, smeared by 0.1 eV, against the energy in eV from the valence top. An orbital's share counts only what lies in the atoms' spheres. Energies with no states are left out. Columns: total, Sn p, Si p, O p.
-8.0: 0.26 0.00 0.03 0.14
-7.8: 0.28 0.00 0.03 0.15
-7.6: 0.17 0.00 0.02 0.09
-7.4: 0.15 0.00 0.02 0.08
-7.2: 0.33 0.00 0.05 0.18
-7.0: 0.50 0.00 0.07 0.29
-6.8: 0.55 0.00 0.08 0.33
-6.6: 0.58 0.00 0.08 0.34
-6.4: 0.49 0.00 0.05 0.29
-6.2: 0.22 0.00 0.02 0.13
-6.0: 0.15 0.00 0.01 0.09
-5.8: 0.06 0.00 0.00 0.04
-5.6: 0.06 0.00 0.00 0.03
-5.4: 0.38 0.01 0.03 0.21
-5.2: 0.37 0.01 0.03 0.21
-5.0: 0.30 0.00 0.02 0.17
-4.8: 0.61 0.00 0.03 0.34
-4.6: 0.64 0.01 0.02 0.37
-4.4: 0.71 0.01 0.02 0.42
-4.2: 0.65 0.01 0.02 0.40
-4.0: 0.62 0.01 0.01 0.40
-3.8: 0.81 0.01 0.02 0.52
-3.6: 0.78 0.01 0.01 0.51
-3.4: 0.72 0.01 0.01 0.48
-3.2: 0.78 0.01 0.01 0.53
-3.0: 0.81 0.00 0.01 0.56
-2.8: 0.85 0.00 0.01 0.60
-2.6: 0.95 0.01 0.01 0.68
-2.4: 0.96 0.00 0.01 0.69
-2.2: 0.76 0.00 0.00 0.56
-2.0: 0.76 0.01 0.00 0.55
-1.8: 0.39 0.00 0.00 0.28
-1.6: 0.45 0.00 0.00 0.33
-1.4: 0.21 0.00 0.00 0.16
-1.2: 0.01 0.00 0.00 0.01
-1.0: 0.08 0.01 0.00 0.03
-0.8: 0.11 0.01 0.00 0.04
-0.6: 0.13 0.01 0.00 0.04
-0.4: 0.09 0.01 0.00 0.03
-0.2: 0.18 0.02 0.00 0.06
0.0: 0.12 0.01 0.00 0.04
0.2: 0.01 0.00 0.00 0.00
3.6: 0.01 0.00 0.00 0.00
3.8: 0.04 0.00 0.00 0.00
4.0: 0.08 0.01 0.00 0.01
4.2: 0.05 0.01 0.00 0.01
4.4: 0.16 0.04 0.00 0.02
4.6: 0.22 0.05 0.00 0.03
4.8: 0.17 0.04 0.00 0.02
5.0: 0.17 0.03 0.00 0.03
5.2: 0.17 0.03 0.00 0.03
5.4: 0.18 0.03 0.00 0.03
5.6: 0.19 0.04 0.00 0.03
5.8: 0.27 0.06 0.00 0.04
6.0: 0.25 0.06 0.00 0.04
6.2: 0.21 0.05 0.00 0.03
6.4: 0.16 0.03 0.00 0.02
6.6: 0.16 0.03 0.00 0.02
6.8: 0.17 0.02 0.00 0.02
7.0: 0.20 0.03 0.00 0.03
7.2: 0.18 0.02 0.01 0.03
7.4: 0.21 0.01 0.01 0.03
7.6: 0.35 0.02 0.01 0.05
7.8: 0.35 0.01 0.01 0.05
8.0: 0.35 0.01 0.01 0.05
8.2: 0.42 0.01 0.02 0.06
8.4: 0.44 0.01 0.03 0.06
8.6: 0.50 0.01 0.04 0.06
8.8: 0.53 0.02 0.04 0.07
9.0: 0.57 0.02 0.05 0.08
9.2: 0.53 0.01 0.04 0.07
9.4: 0.48 0.01 0.04 0.07
9.6: 0.54 0.01 0.04 0.08
9.8: 0.49 0.01 0.04 0.07
10.0: 0.52 0.01 0.04 0.08
10.2: 0.45 0.01 0.03 0.07
10.4: 0.40 0.01 0.03 0.07
10.6: 0.35 0.01 0.02 0.06

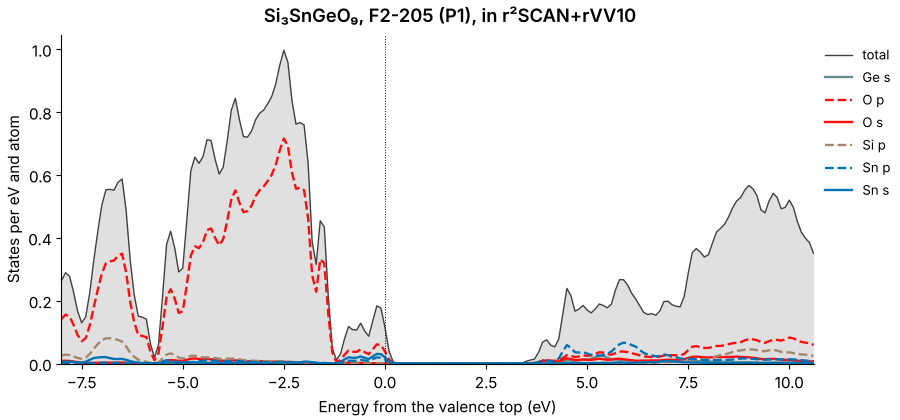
Density of states of F2-205, smeared by 0.1 eV. The gap on the k-mesh is 3.58 eV. The valence top has most weight on O p, and the conduction bottom on O s. No bands along a path were calculated for this cell of 56 atoms.

F3-1, one ordering of polymorph F3, has 28 atoms in the cell that was calculated.
Its relaxation, from the learned potential's structure, with the volume in Å³/atom, the pressure in GPa, the largest force in eV/Å and the energy in meV/atom above the last step's:
15.428 +1.64 0.414 +2.35
15.121 +2.00 0.419 +2.07
15.179 -0.23 0.126 +0.35
15.271 -0.15 0.066 +0.29
15.203 +0.04 0.043 +0.13
15.083 +0.03 0.082 +0.18
15.132 0.00 0.033 +0.04
15.062 -0.01 0.073 +0.03
15.103 +0.34 0.029 +0.01
15.112 -0.55 0.144 +0.62
15.126 0.00 0.032 0.00
Relaxed:
P1; a 4.891, b 8.384, c 11.073, α 68.9, β 88.3, γ 88.8
Si 0.734 0.941 0.743
Si 0.207 0.026 0.272
Si 0.288 0.488 0.764
Si 0.702 0.799 0.326
Si 0.228 0.169 0.696
Si 0.793 0.680 0.619
Sn 0.139 0.690 0.992
Sn 0.910 0.283 0.016
Ge 0.730 0.481 0.249
Ge 0.225 0.281 0.401
O 0.377 0.453 0.276
O 0.105 0.609 0.645
O 0.765 0.869 0.625
O 0.890 0.966 0.293
O 0.707 0.684 0.479
O 0.321 0.285 0.549
O 0.602 0.546 0.731
O 0.871 0.318 0.381
O 0.299 0.081 0.393
O 0.913 0.114 0.704
O 0.414 0.998 0.753
O 0.394 0.860 0.282
O 0.816 0.686 0.243
O 0.262 0.288 0.783
O 0.181 0.496 0.902
O 0.851 0.482 0.099
O 0.233 0.184 0.138
O 0.816 0.798 0.877
Si has 4 O at 1.59–1.64 Å; Sn has 3 O at 2.04–2.23 Å; Ge has 4 O at 1.74–1.76 Å.
By those neighbours, the Si polyhedra share corners with one another and form sheets; the Sn polyhedra share edges with one another and form isolated groups; the Ge polyhedra share corners with one another and form chains. All the bonds between cations and anions together form a three-dimensional network.

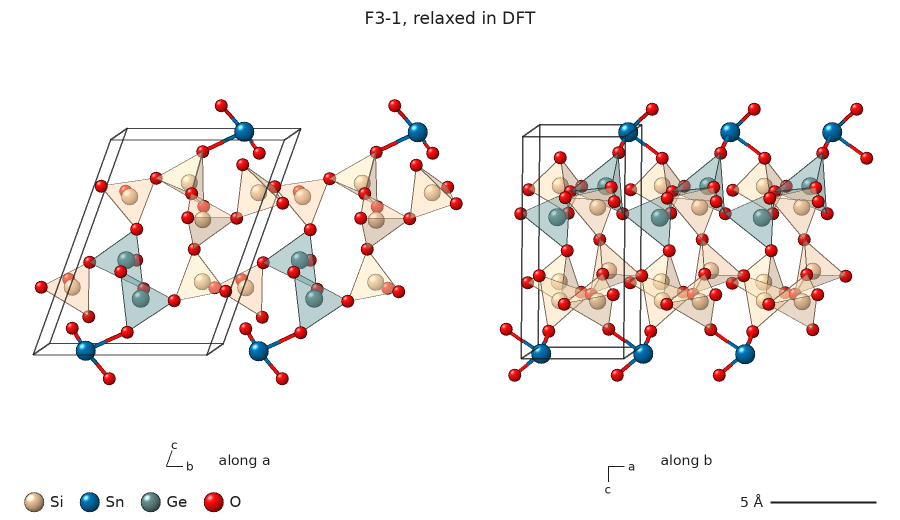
F3-1, relaxed in DFT, seen along a (left) and along b (right), with its conventional cell outlined. Polyhedra are drawn round Si and Ge.

Volume 15.13 Å³/atom. Energy +6.8 meV/atom above DFT's lowest, where the learned potential had +3.1 above its own lowest of these.
On the final k-mesh, 5×3×3, the largest force is 0.032 eV/Å.
The gap is 3.38 eV, and the smallest direct one 3.67 eV.
The valence top lies at Y, and is, by the weights at the k-mesh's own edge, 53% O p, 26% Sn s and 18% Sn p. Its inverse masses along x, y and z are 0.47, 0.21 and 0.01 per electron mass.
The conduction bottom lies at Z, and is, by the weights at the k-mesh's own edge, 25% Sn p, 25% O s, 23% Ge s and 22% O p. Its inverse masses along x, y and z are 1.64, 1.27 and 1.54 per electron mass.
The relaxation and the bands in r²SCAN+rVV10 took 4351 s on 16 CPU cores (Intel(R) Xeon(R) Processor).
In our DFT code, on that code's own k-mesh, r²SCAN without rVV10 gives a gap of 3.45 eV and the hybrid with 35.3% exact exchange 5.88 eV. That share is 1/ε∞, with ε∞ = 2.83 from r²SCAN's linear response for F1-1, since this one's own ε∞ wasn't calculated. Adding the shift gives 5.81 eV.
The bands nearest the valence top, in eV from it:
Γ: -2.16 -1.96 -1.89 -1.73 -1.56 -1.43 -1.13 -0.27 3.71 4.30 4.60 5.47 5.93 6.42 6.72 6.85
X: -2.10 -2.02 -1.89 -1.83 -1.60 -1.47 -1.02 -0.33 3.81 4.44 4.79 5.33 5.58 6.36 6.64 6.88
Y: -2.16 -2.04 -1.94 -1.88 -1.55 -1.46 -0.56 0.03 4.34 4.99 5.30 5.45 5.90 6.15 6.40 6.72
Z: -2.19 -1.99 -1.85 -1.74 -1.53 -1.48 -1.01 -0.27 3.41 4.41 4.93 5.50 5.86 6.31 6.71 6.91
R: -2.11 -2.05 -1.86 -1.79 -1.53 -1.43 -0.54 -0.01 4.21 5.05 5.41 5.62 5.80 5.98 6.46 6.99
T: -2.14 -2.09 -1.87 -1.84 -1.55 -1.50 -0.54 0.03 4.36 4.98 5.20 5.54 5.88 6.14 6.43 6.67
U: -2.07 -2.04 -1.87 -1.82 -1.56 -1.53 -1.01 -0.33 3.81 4.59 4.91 5.07 5.58 6.26 6.56 7.00
V: -2.10 -2.04 -1.86 -1.78 -1.52 -1.46 -0.56 -0.02 4.20 5.08 5.29 5.61 5.92 6.02 6.41 7.01
0.5 of the way from Γ to X: -2.16 -1.94 -1.87 -1.80 -1.58 -1.45 -1.07 -0.30 3.75 4.39 4.69 5.35 5.81 6.34 6.69 6.85
0.5 of the way from Y to Γ: -2.15 -1.98 -1.92 -1.80 -1.54 -1.46 -0.81 -0.12 4.11 4.58 4.81 5.55 5.87 6.17 6.65 6.81
0.5 of the way from Γ to Z: -2.18 -1.97 -1.87 -1.74 -1.55 -1.45 -1.07 -0.27 3.53 4.39 4.74 5.48 5.91 6.37 6.72 6.87
0.5 of the way from R to Γ: -2.13 -1.98 -1.91 -1.83 -1.52 -1.46 -0.79 -0.16 4.14 4.56 4.87 5.48 5.88 6.26 6.56 6.95
0.5 of the way from Γ to T: -2.16 -2.03 -1.90 -1.81 -1.54 -1.47 -0.79 -0.12 4.06 4.57 4.82 5.57 5.94 6.23 6.56 6.81
0.5 of the way from U to Γ: -2.13 -1.93 -1.90 -1.78 -1.57 -1.48 -1.06 -0.30 3.74 4.43 4.74 5.29 5.78 6.35 6.63 6.93
0.5 of the way from Γ to V: -2.13 -2.00 -1.92 -1.82 -1.53 -1.45 -0.80 -0.16 4.11 4.61 4.86 5.49 5.83 6.24 6.65 6.96
The density of states per eV and atom, smeared by 0.1 eV, against the energy in eV from the valence top. An orbital's share counts only what lies in the atoms' spheres. Energies with no states are left out. Columns: total, O p, Si p, Ge p, Sn p.
-8.0: 0.23 0.12 0.02 0.00 0.00
-7.8: 0.26 0.14 0.03 0.01 0.00
-7.6: 0.19 0.11 0.02 0.00 0.00
-7.4: 0.15 0.08 0.02 0.00 0.00
-7.2: 0.28 0.15 0.04 0.01 0.00
-7.0: 0.48 0.27 0.07 0.01 0.00
-6.8: 0.64 0.38 0.10 0.02 0.00
-6.6: 0.44 0.26 0.07 0.01 0.00
-6.4: 0.42 0.24 0.05 0.03 0.00
-6.2: 0.36 0.21 0.03 0.05 0.00
-6.0: 0.26 0.15 0.02 0.04 0.00
-5.8: 0.02 0.01 0.00 0.00 0.00
-5.6: 0.01 0.01 0.00 0.00 0.00
-5.4: 0.25 0.14 0.02 0.00 0.01
-5.2: 0.32 0.18 0.02 0.01 0.01
-5.0: 0.33 0.18 0.02 0.01 0.01
-4.8: 0.42 0.23 0.02 0.01 0.00
-4.6: 0.60 0.34 0.02 0.01 0.00
-4.4: 0.76 0.44 0.02 0.01 0.01
-4.2: 0.75 0.45 0.02 0.01 0.01
-4.0: 0.67 0.42 0.02 0.01 0.01
-3.8: 0.72 0.46 0.01 0.01 0.01
-3.6: 0.77 0.51 0.01 0.01 0.01
-3.4: 0.76 0.51 0.01 0.01 0.01
-3.2: 0.77 0.52 0.01 0.01 0.01
-3.0: 0.79 0.55 0.01 0.01 0.01
-2.8: 0.87 0.60 0.01 0.01 0.01
-2.6: 0.90 0.64 0.01 0.00 0.00
-2.4: 1.02 0.74 0.01 0.00 0.00
-2.2: 0.96 0.70 0.01 0.00 0.00
-2.0: 0.64 0.46 0.00 0.00 0.00
-1.8: 0.52 0.38 0.00 0.00 0.00
-1.6: 0.42 0.30 0.00 0.00 0.00
-1.4: 0.32 0.23 0.00 0.00 0.00
-1.2: 0.03 0.01 0.00 0.00 0.00
-1.0: 0.09 0.03 0.00 0.00 0.01
-0.8: 0.11 0.04 0.00 0.00 0.01
-0.6: 0.12 0.04 0.00 0.00 0.01
-0.4: 0.07 0.02 0.00 0.00 0.01
-0.2: 0.17 0.06 0.00 0.00 0.02
0.0: 0.13 0.04 0.00 0.00 0.01
0.2: 0.01 0.00 0.00 0.00 0.00
3.4: 0.01 0.00 0.00 0.00 0.00
3.6: 0.03 0.00 0.00 0.00 0.00
3.8: 0.07 0.01 0.00 0.00 0.01
4.0: 0.09 0.01 0.00 0.00 0.02
4.2: 0.11 0.01 0.00 0.00 0.03
4.4: 0.12 0.01 0.00 0.00 0.03
4.6: 0.14 0.02 0.00 0.00 0.03
4.8: 0.18 0.02 0.00 0.00 0.03
5.0: 0.20 0.03 0.00 0.00 0.03
5.2: 0.14 0.02 0.00 0.00 0.03
5.4: 0.16 0.02 0.00 0.00 0.04
5.6: 0.23 0.04 0.00 0.00 0.05
5.8: 0.24 0.04 0.00 0.00 0.06
6.0: 0.17 0.03 0.00 0.00 0.04
6.2: 0.17 0.02 0.00 0.00 0.04
6.4: 0.18 0.03 0.00 0.00 0.02
6.6: 0.22 0.04 0.00 0.01 0.02
6.8: 0.21 0.03 0.00 0.01 0.02
7.0: 0.23 0.03 0.00 0.01 0.03
7.2: 0.20 0.03 0.00 0.01 0.02
7.4: 0.19 0.03 0.00 0.01 0.01
7.6: 0.23 0.03 0.01 0.02 0.01
7.8: 0.24 0.04 0.01 0.02 0.01
8.0: 0.40 0.06 0.02 0.03 0.01
8.2: 0.49 0.07 0.03 0.03 0.01
8.4: 0.49 0.06 0.03 0.03 0.01
8.6: 0.51 0.06 0.04 0.03 0.01
8.8: 0.48 0.06 0.04 0.02 0.01
9.0: 0.51 0.07 0.04 0.02 0.01
9.2: 0.61 0.08 0.05 0.02 0.01
9.4: 0.55 0.08 0.04 0.02 0.02
9.6: 0.50 0.07 0.04 0.02 0.02
9.8: 0.52 0.08 0.04 0.02 0.01
10.0: 0.49 0.07 0.04 0.02 0.01
10.2: 0.52 0.08 0.04 0.02 0.01
10.4: 0.50 0.08 0.04 0.02 0.01
10.6: 0.42 0.07 0.03 0.01 0.01

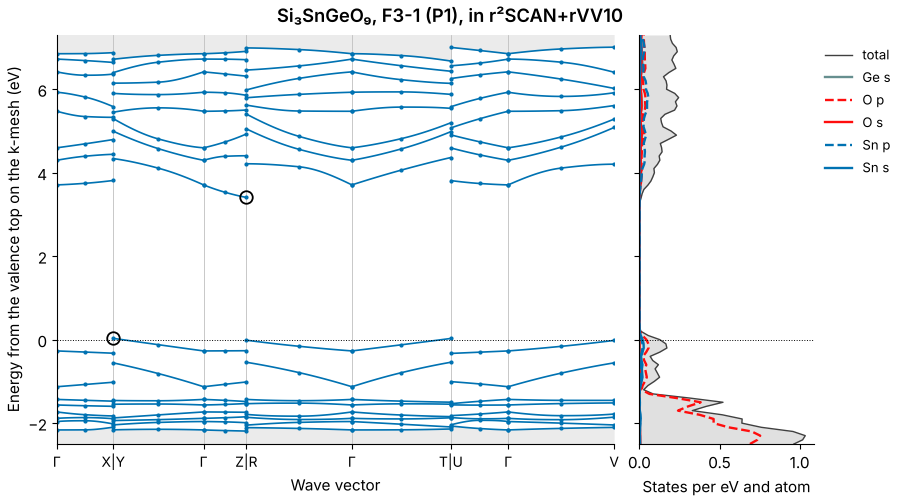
Bands and density of states of F3-1, in its cell of 28 atoms. The gap is 3.38 eV and indirect. The valence top lies at Y with most weight on O p, and the conduction bottom at Z with most on Sn p. Dots are calculated levels and lines join them in order of energy; only 16 bands round the valence top were kept, and any others lie in the grey areas. Rings mark the band edges.

F3-197, an ordering of polymorph F3, has 56 atoms in the cell that was calculated.
Relaxed:
P1; a 9.617, b 9.776, c 11.160, α 71.0, β 69.3, γ 60.8
Si 0.480 0.197 0.258
Si 0.046 0.245 0.729
Si 0.989 0.741 0.750
Si 0.478 0.776 0.238
Si 0.214 0.904 0.674
Si 0.332 0.535 0.305
Si 0.245 0.042 0.382
Si 0.548 0.745 0.734
Si 0.497 0.230 0.746
Si 0.712 0.403 0.678
Si 0.815 0.050 0.306
Si 0.726 0.952 0.604
Sn 0.768 0.921 0.002
Sn 0.702 0.605 0.987
Sn 0.290 0.400 0.002
Sn 0.208 0.095 0.977
Ge 0.216 0.458 0.604
Ge 0.989 0.720 0.247
Ge 0.978 0.281 0.235
Ge 0.751 0.568 0.385
O 0.140 0.569 0.725
O 0.558 0.712 0.363
O 0.362 0.122 0.374
O 0.183 0.067 0.706
O 0.227 0.924 0.521
O 0.253 0.573 0.451
O 0.320 0.942 0.265
O 0.901 0.813 0.630
O 0.088 0.379 0.606
O 0.980 0.890 0.277
O 0.191 0.571 0.235
O 0.379 0.765 0.715
O 0.062 0.857 0.757
O 0.425 0.649 0.223
O 0.606 0.797 0.099
O 0.859 0.731 0.889
O 0.051 0.269 0.862
O 0.443 0.235 0.120
O 0.651 0.065 0.711
O 0.063 0.179 0.370
O 0.866 0.656 0.393
O 0.681 0.564 0.713
O 0.729 0.425 0.523
O 0.754 0.057 0.460
O 0.846 0.478 0.248
O 0.403 0.301 0.629
O 0.606 0.873 0.618
O 0.460 0.351 0.302
O 0.670 0.063 0.255
O 0.873 0.260 0.723
O 0.561 0.352 0.755
O 0.860 0.199 0.222
O 0.127 0.277 0.090
O 0.378 0.208 0.888
O 0.538 0.765 0.873
O 0.936 0.749 0.107
Si has 4 O at 1.59–1.64 Å; Sn has 3 O at 2.05–2.25 Å; Ge has 4 O at 1.71–1.77 Å.
By those neighbours, the Si polyhedra share corners with one another and form sheets; the Sn polyhedra share edges with one another and form isolated groups; the Ge polyhedra share corners with one another and form isolated groups. All the bonds between cations and anions together form a three-dimensional network.
Volume 15.03 Å³/atom. Energy +10.3 meV/atom above DFT's lowest, where the learned potential had +5.4 above its own lowest of these.
On the final k-mesh, 3×3×3, the largest force is 0.022 eV/Å.
The gap is 3.51 eV, and the smallest direct one 3.54 eV.
The valence top lies at k = (0.333, 0.333, 0.000) in the calculated cell's axes, and is, by the weights at the k-mesh's own edge, 55% O p, 25% Sn s and 17% Sn p. Its inverse masses along x, y and z are 0.22, 0.44 and 0.01 per electron mass.
The conduction bottom lies at k = (0.000, 0.000, 0.333) in the calculated cell's axes, and is, by the weights at the k-mesh's own edge, 35% Sn p, 25% O s, 18% O p, 15% Ge s and 4% Si s. Its inverse masses along x, y and z are 1.28, 1.49 and 1.22 per electron mass.
The relaxation and the bands in r²SCAN+rVV10 took 6978 s on 16 CPU cores (AMD EPYC), not counting earlier runs of it.
In our DFT code, on that code's own k-mesh, r²SCAN without rVV10 gives a gap of 3.51 eV and the hybrid with 35.3% exact exchange 5.90 eV. That share is 1/ε∞, with ε∞ = 2.83 from r²SCAN's linear response for F1-1, since this one's own ε∞ wasn't calculated. Adding the shift gives 5.90 eV.

F3-24, an ordering of polymorph F3, has 56 atoms in the cell that was calculated.
Relaxed:
P1; a 9.615, b 9.780, c 11.200, α 70.9, β 69.5, γ 60.6
Si 0.475 0.205 0.256
Si 0.049 0.255 0.724
Si 0.479 0.776 0.237
Si 0.212 0.913 0.676
Si 0.325 0.543 0.305
Si 0.247 0.046 0.384
Si 0.979 0.703 0.259
Si 0.546 0.750 0.730
Si 0.502 0.229 0.750
Si 0.712 0.409 0.673
Si 0.815 0.042 0.305
Si 0.745 0.552 0.381
Sn 0.774 0.913 0.011
Sn 0.694 0.608 0.986
Sn 0.283 0.409 0.001
Sn 0.203 0.105 0.975
Ge 0.998 0.736 0.752
Ge 0.233 0.454 0.602
Ge 0.976 0.272 0.235
Ge 0.724 0.956 0.600
O 0.174 0.558 0.726
O 0.570 0.697 0.357
O 0.359 0.132 0.375
O 0.189 0.075 0.704
O 0.231 0.929 0.523
O 0.268 0.573 0.452
O 0.326 0.944 0.269
O 0.912 0.793 0.619
O 0.095 0.387 0.604
O 0.950 0.860 0.303
O 0.173 0.580 0.250
O 0.372 0.767 0.723
O 0.054 0.877 0.760
O 0.411 0.663 0.219
O 0.605 0.797 0.099
O 0.863 0.721 0.902
O 0.046 0.279 0.859
O 0.434 0.241 0.120
O 0.659 0.060 0.725
O 0.064 0.180 0.369
O 0.871 0.619 0.376
O 0.679 0.568 0.713
O 0.718 0.440 0.521
O 0.753 0.079 0.450
O 0.814 0.454 0.265
O 0.417 0.289 0.628
O 0.591 0.880 0.606
O 0.457 0.361 0.294
O 0.664 0.071 0.252
O 0.880 0.268 0.710
O 0.565 0.354 0.755
O 0.898 0.160 0.208
O 0.118 0.289 0.089
O 0.375 0.217 0.889
O 0.547 0.778 0.862
O 0.933 0.742 0.125
Si has 4 O at 1.59–1.64 Å; Sn has 3 O at 2.04–2.24 Å; Ge has 4 O at 1.73–1.76 Å.
By those neighbours, the Si polyhedra share corners with one another and form sheets; the Sn polyhedra share edges with one another and form isolated groups; the Ge polyhedra share corners with one another and form isolated groups. All the bonds between cations and anions together form a three-dimensional network.
Volume 15.06 Å³/atom. Energy +8.3 meV/atom above DFT's lowest, where the learned potential had +4.4 above its own lowest of these.
On the final k-mesh, 3×3×3, the largest force is 0.031 eV/Å.
The gap is 3.55 eV, and the smallest direct one 3.59 eV.
The valence top lies at k = (0.333, 0.000, 0.000) in the calculated cell's axes, and is, by the weights at the k-mesh's own edge, 54% O p, 25% Sn s and 18% Sn p. Its inverse masses along x, y and z are 0.23, 0.38 and 0.02 per electron mass.
The conduction bottom lies at k = (0.000, 0.000, 0.333) in the calculated cell's axes, and is, by the weights at the k-mesh's own edge, 32% Sn p, 25% O s, 18% O p, 18% Ge s and 4% Si s. Its inverse masses along x, y and z are 1.27, 1.49 and 1.35 per electron mass.
The relaxation and the bands in r²SCAN+rVV10 took 8316 s on 16 CPU cores (AMD EPYC), not counting earlier runs of it.
In our DFT code, on that code's own k-mesh, r²SCAN without rVV10 gives a gap of 3.54 eV and the hybrid with 35.3% exact exchange 5.95 eV. That share is 1/ε∞, with ε∞ = 2.83 from r²SCAN's linear response for F1-1, since this one's own ε∞ wasn't calculated. Adding the shift gives 5.95 eV.

F3-83, an ordering of polymorph F3, has 56 atoms in the cell that was calculated.
Relaxed:
P1; a 9.584, b 9.736, c 11.219, α 71.2, β 68.9, γ 60.9
Si 0.493 0.197 0.256
Si 0.986 0.743 0.747
Si 0.473 0.776 0.233
Si 0.217 0.900 0.672
Si 0.252 0.052 0.381
Si 0.220 0.463 0.606
Si 0.490 0.240 0.749
Si 0.986 0.279 0.239
Si 0.718 0.400 0.672
Si 0.829 0.044 0.308
Si 0.735 0.557 0.383
Si 0.722 0.962 0.600
Sn 0.769 0.919 0.000
Sn 0.699 0.603 0.986
Sn 0.289 0.405 0.011
Sn 0.200 0.104 0.987
Ge 0.053 0.243 0.729
Ge 0.319 0.538 0.309
Ge 0.971 0.711 0.251
Ge 0.551 0.744 0.730
O 0.133 0.571 0.718
O 0.555 0.675 0.356
O 0.376 0.123 0.376
O 0.206 0.046 0.719
O 0.218 0.943 0.520
O 0.252 0.576 0.466
O 0.331 0.947 0.267
O 0.894 0.820 0.630
O 0.109 0.383 0.601
O 0.978 0.868 0.291
O 0.166 0.546 0.254
O 0.383 0.745 0.700
O 0.061 0.857 0.754
O 0.392 0.679 0.205
O 0.609 0.792 0.100
O 0.857 0.730 0.887
O 0.034 0.276 0.877
O 0.448 0.233 0.123
O 0.640 0.073 0.710
O 0.077 0.194 0.357
O 0.825 0.661 0.382
O 0.707 0.548 0.716
O 0.714 0.442 0.521
O 0.758 0.066 0.458
O 0.843 0.452 0.267
O 0.392 0.322 0.636
O 0.604 0.886 0.603
O 0.481 0.350 0.296
O 0.686 0.067 0.248
O 0.885 0.247 0.698
O 0.565 0.354 0.758
O 0.904 0.174 0.226
O 0.117 0.292 0.100
O 0.370 0.219 0.891
O 0.530 0.774 0.879
O 0.939 0.747 0.102
Si has 4 O at 1.59–1.64 Å; Sn has 3 O at 2.05–2.26 Å; Ge has 4 O at 1.71–1.77 Å.
By those neighbours, the Si polyhedra share corners with one another and form sheets; the Sn polyhedra share edges with one another and form isolated groups; the Ge polyhedra share corners with one another and form isolated groups. All the bonds between cations and anions together form a three-dimensional network.
Volume 14.98 Å³/atom. Energy +8.1 meV/atom above DFT's lowest, where the learned potential had +5.0 above its own lowest of these.
On the final k-mesh, 3×3×3, the largest force is 0.029 eV/Å.
The gap is 3.60 eV, and the smallest direct one 3.63 eV.
The valence top lies at k = (0.333, 0.333, 0.333) in the calculated cell's axes, and is, by the weights at the k-mesh's own edge, 55% O p, 25% Sn s and 17% Sn p. Its inverse masses along x, y and z are 0.26, 0.51 and 0.02 per electron mass.
The conduction bottom lies at k = (0.000, 0.000, 0.333) in the calculated cell's axes, and is, by the weights at the k-mesh's own edge, 38% Sn p, 26% O s, 16% O p, 12% Ge s and 5% Si s. Its inverse masses along x, y and z are 1.34, 1.58 and 1.22 per electron mass.
The relaxation and the bands in r²SCAN+rVV10 took 7228 s on 16 CPU cores (AMD EPYC), not counting earlier runs of it.
In our DFT code, on that code's own k-mesh, r²SCAN without rVV10 gives a gap of 3.59 eV and the hybrid with 35.3% exact exchange 5.97 eV. That share is 1/ε∞, with ε∞ = 2.83 from r²SCAN's linear response for F1-1, since this one's own ε∞ wasn't calculated. Adding the shift gives 5.98 eV.

S1131, an ordered state, has 28 atoms in the cell that was calculated.
Relaxed:
P-1; a 7.231, b 7.403, c 7.734, α 79.5, β 89.9, γ 69.4
Si 2i 0.323 0.002 0.774
Si 2i 0.681 0.593 0.311
Si 2i 0.736 0.221 0.525
Sn 2i 0.784 0.470 0.909
Ge 2i 0.206 0.066 0.135
O 2i 0.819 0.395 0.447
O 2i 0.123 0.934 0.309
O 2i 0.520 0.314 0.594
O 2i 0.280 0.892 0.629
O 2i 0.438 0.072 0.191
O 2i 0.635 0.546 0.125
O 2i 0.782 0.761 0.286
O 2i 0.941 0.687 0.920
O 2i 0.773 0.062 0.041
Si has 4 O at 1.59–1.64 Å; Sn has 3 O at 2.05–2.29 Å; Ge has 4 O at 1.73–1.77 Å.
By those neighbours, the Si polyhedra share corners with one another and form chains; the Sn polyhedra share edges with one another and form isolated groups; no two Ge share an anion. All the bonds between cations and anions together form a three-dimensional network.
Volume 13.57 Å³/atom. Energy +20.9 meV/atom above DFT's lowest, where the learned potential had +24.6 above its own lowest of these.
On the final k-mesh, 4×4×3, the largest force is 0.018 eV/Å.
The gap is 3.63 eV, and the smallest direct one 3.66 eV.
The valence top lies at T_2, and is, by the weights at the k-mesh's own edge, 54% O p, 25% Sn s and 18% Sn p. Its inverse masses along x, y and z are 0.37, 0.17 and 0.08 per electron mass.
The conduction bottom lies at Z, and is, by the weights at the k-mesh's own edge, 33% Sn p, 24% O p, 22% O s, 14% Ge s and 4% Si s. Its inverse masses along x, y and z are 1.01, 0.82 and 0.80 per electron mass.
The relaxation and the bands in r²SCAN+rVV10 took 1821 s on 16 CPU cores (AMD EPYC), not counting earlier runs of it.
In our DFT code, on that code's own k-mesh, r²SCAN without rVV10 gives a gap of 3.78 eV and the hybrid with 35.3% exact exchange 6.24 eV. That share is 1/ε∞, with ε∞ = 2.83 from r²SCAN's linear response for F1-1, since this one's own ε∞ wasn't calculated. Adding the shift gives 6.09 eV.

S1242, an ordered state, has 28 atoms in the cell that was calculated.
Relaxed:
P-1; a 7.368, b 7.469, c 8.159, α 100.5, β 102.6, γ 103.2
Si 2i 0.957 0.523 0.258
Si 2i 0.932 0.192 0.390
Si 2i 0.271 0.048 0.409
Sn 2i 0.669 0.705 0.992
Ge 2i 0.393 0.693 0.308
O 2i 0.185 0.519 0.297
O 2i 0.324 0.895 0.272
O 2i 0.939 0.670 0.425
O 2i 0.240 0.967 0.578
O 2i 0.874 0.583 0.088
O 2i 0.446 0.244 0.483
O 2i 0.496 0.589 0.156
O 2i 0.841 0.308 0.260
O 2i 0.073 0.085 0.308
Si has 4 O at 1.58–1.65 Å; Sn has 3 O at 2.02–2.22 Å; Ge has 4 O at 1.74–1.76 Å.
By those neighbours, the Si polyhedra share corners with one another and form chains; the Sn polyhedra share edges with one another and form isolated groups; no two Ge share an anion. All the bonds between cations and anions together form a three-dimensional network.
Volume 14.77 Å³/atom. Energy +29.1 meV/atom above DFT's lowest, where the learned potential had +27.6 above its own lowest of these.
On the final k-mesh, 4×4×3, the largest force is 0.031 eV/Å.
The gap is 3.75 eV, and direct.
The valence top lies at X, and is, by the weights at the k-mesh's own edge, 51% O p, 24% Sn s and 20% Sn p. Its inverse masses along x, y and z are 0.13, 0.22 and 0.04 per electron mass.
The conduction bottom lies at X, and is, by the weights at the k-mesh's own edge, 43% Sn p, 20% O s, 17% O p, 12% Ge s and 4% Si s. Its inverse masses along x, y and z are 0.91, 1.20 and 1.41 per electron mass.
The relaxation and the bands in r²SCAN+rVV10 took 3259 s on 16 CPU cores (AMD EPYC).
In our DFT code, on that code's own k-mesh, r²SCAN without rVV10 gives a gap of 3.81 eV and the hybrid with 35.3% exact exchange 6.18 eV. That share is 1/ε∞, with ε∞ = 2.83 from r²SCAN's linear response for F1-1, since this one's own ε∞ wasn't calculated. Adding the shift gives 6.13 eV.

S2033, an ordered state, has 14 atoms in the cell that was calculated.
Relaxed:
C2; a 7.136, b 11.248, c 4.429, α 90.0, β 114.4, γ 90.0
Si 2b 0.500 0.004 0.500
Si 4c 0.712 0.794 0.312
Sn 2a 0.500 0.487 0.000
Ge 2a 0.500 0.190 0.000
O 4c 0.731 0.194 0.404
O 4c 0.383 0.320 0.160
O 4c 0.378 0.074 0.157
O 4c 0.683 0.921 0.474
O 2a 0.500 0.759 0.000
Si has 4 O at 1.61–1.65 Å; Sn has 6 O at 2.28–2.68 Å; Ge has 6 O at 1.85–1.96 Å.
By those neighbours, the Si polyhedra share corners with one another and form chains; no two Sn share an anion; no two Ge share an anion. All the bonds between cations and anions together form a three-dimensional network.
Volume 11.56 Å³/atom. Energy +11.6 meV/atom above DFT's lowest, where the learned potential had +34.8 above its own lowest of these.
On the final k-mesh, 6×4×4, the largest force is 0.007 eV/Å.
The gap is 3.84 eV, and the smallest direct one 3.85 eV.
The valence top lies at A, and is, by the weights at the k-mesh's own edge, 57% O p, 32% Sn s and 4% Sn p. Its inverse masses along x, y and z are -0.10, 0.36 and 0.44 per electron mass.
The conduction bottom lies at I_2, and is, by the weights at the k-mesh's own edge, 68% Sn p, 21% O p and 5% O s. Its inverse masses along x, y and z are 0.49, 0.02 and 1.34 per electron mass.
The relaxation and the bands in r²SCAN+rVV10 took 565 s on 16 CPU cores (AMD EPYC).
In our DFT code, on that code's own k-mesh, r²SCAN without rVV10 gives a gap of 4.02 eV and the hybrid with 35.3% exact exchange 6.42 eV. That share is 1/ε∞, with ε∞ = 2.83 from r²SCAN's linear response for F1-1, since this one's own ε∞ wasn't calculated. Adding the shift gives 6.24 eV.

S689, an ordered state, has 56 atoms in the cell that was calculated.
Relaxed:
P1; a 4.891, b 8.315, c 20.808, α 90.2, β 93.1, γ 91.8
Si 0.562 0.286 0.716
Si 0.971 0.764 0.678
Si 0.938 0.721 0.532
Si 0.546 0.247 0.572
Si 0.033 0.367 0.500
Si 0.057 0.081 0.741
Si 0.483 0.642 0.749
Si 0.589 0.798 0.224
Si 0.976 0.272 0.182
Si 0.952 0.230 0.036
Si 0.434 0.753 0.078
Si 0.488 0.153 0.255
Sn 0.857 0.560 0.883
Sn 0.648 0.957 0.860
Sn 0.864 0.061 0.383
Sn 0.653 0.461 0.372
Ge 0.446 0.927 0.505
Ge 0.459 0.439 0.009
Ge 0.922 0.871 0.002
Ge 0.081 0.591 0.251
O 0.916 0.802 0.922
O 0.523 0.533 0.938
O 0.472 0.316 0.642
O 0.034 0.699 0.607
O 0.092 0.876 0.501
O 0.349 0.323 0.516
O 0.858 0.302 0.559
O 0.612 0.746 0.523
O 0.164 0.676 0.732
O 0.379 0.142 0.746
O 0.656 0.717 0.692
O 0.879 0.239 0.724
O 0.512 0.053 0.572
O 0.033 0.072 0.997
O 0.021 0.956 0.680
O 0.522 0.450 0.756
O 0.589 0.716 0.819
O 0.979 0.995 0.806
O 0.916 0.295 0.431
O 0.519 0.017 0.434
O 0.484 0.821 0.150
O 0.038 0.205 0.112
O 0.107 0.386 0.006
O 0.110 0.756 0.057
O 0.589 0.871 0.029
O 0.627 0.260 0.026
O 0.169 0.185 0.237
O 0.435 0.645 0.257
O 0.661 0.226 0.197
O 0.915 0.770 0.232
O 0.532 0.569 0.075
O 0.011 0.561 0.493
O 0.031 0.464 0.184
O 0.529 0.961 0.263
O 0.596 0.227 0.324
O 0.003 0.500 0.322
Si has 4 O at 1.59–1.64 Å; Sn has 3 O at 2.04–2.26 Å; Ge has 4 O at 1.71–1.77 Å.
By those neighbours, the Si polyhedra share corners with one another and form chains and sheets; the Sn polyhedra share edges with one another and form isolated groups; no two Ge share an anion. All the bonds between cations and anions together form a three-dimensional network.
Volume 15.08 Å³/atom. Energy +7.1 meV/atom above DFT's lowest, where the learned potential had +3.7 above its own lowest of these.
On the final k-mesh, 5×3×1, the largest force is 0.039 eV/Å.
The gap is 3.57 eV, and the smallest direct one 3.90 eV.
The valence top lies at k = (0.400, 0.000, 0.000) in the calculated cell's axes, and is, by the weights at the k-mesh's own edge, 53% O p, 26% Sn s and 17% Sn p. Its inverse masses along x, y and z are 0.49, 0.27 and -0.01 per electron mass.
The conduction bottom lies at k = (0.000, 0.000, 0.000) in the calculated cell's axes, and is, by the weights at the k-mesh's own edge, 41% Sn p, 25% O s, 16% O p, 10% Ge s and 5% Si s. Its inverse masses along x, y and z are 1.45, 1.32 and 0.99 per electron mass.
The relaxation and the bands in r²SCAN+rVV10 took 17621 s on 16 CPU cores (AMD EPYC).
In our DFT code, on that code's own k-mesh, r²SCAN without rVV10 gives a gap of 3.59 eV and the hybrid with 35.3% exact exchange 5.95 eV. That share is 1/ε∞, with ε∞ = 2.83 from r²SCAN's linear response for F1-1, since this one's own ε∞ wasn't calculated. Adding the shift gives 5.93 eV.

S724, an ordered state, has 28 atoms in the cell that was calculated.
Relaxed:
P1; a 4.908, b 8.493, c 11.066, α 70.5, β 89.3, γ 89.1
Si 0.986 0.316 0.319
Si 0.528 0.803 0.388
Si 0.542 0.668 0.676
Si 0.999 0.180 0.607
Si 0.039 0.437 0.734
Si 0.490 0.546 0.261
Sn 0.407 0.186 0.987
Sn 0.121 0.796 0.009
Ge 0.499 0.987 0.746
Ge 0.027 0.996 0.249
O 0.409 0.989 0.899
O 0.094 0.299 0.870
O 0.911 0.196 0.464
O 0.617 0.788 0.531
O 0.810 0.571 0.747
O 0.845 0.023 0.712
O 0.324 0.139 0.624
O 0.313 0.537 0.671
O 0.681 0.961 0.284
O 0.216 0.446 0.324
O 0.203 0.844 0.370
O 0.106 0.200 0.239
O 0.925 0.353 0.633
O 0.422 0.783 0.756
O 0.603 0.631 0.363
O 0.719 0.413 0.248
O 0.115 0.994 0.096
O 0.436 0.686 0.125
Si has 4 O at 1.59–1.63 Å; Sn has 3 O at 2.03–2.20 Å; Ge has 4 O at 1.74–1.75 Å.
By those neighbours, the Si polyhedra share corners with one another and form chains; the Sn polyhedra share edges with one another and form isolated groups; no two Ge share an anion. All the bonds between cations and anions together form a three-dimensional network.
Volume 15.52 Å³/atom. Energy +10.2 meV/atom above DFT's lowest, where the learned potential had +4.6 above its own lowest of these.
On the final k-mesh, 5×3×3, the largest force is 0.025 eV/Å.
The gap is 3.41 eV, and the smallest direct one 3.78 eV.
The valence top lies at R, and is, by the weights at the k-mesh's own edge, 56% O p, 23% Sn s and 17% Sn p. Its inverse masses along x, y and z are 0.61, 0.02 and 0.01 per electron mass.
The conduction bottom lies at Y, and is, by the weights at the k-mesh's own edge, 49% Sn p, 21% O s, 15% O p, 8% Ge s and 3% Si s. Its inverse masses along x, y and z are 1.44, 1.06 and 1.22 per electron mass.
The relaxation and the bands in r²SCAN+rVV10 took 2703 s on 16 CPU cores (Intel(R) Xeon(R) Processor).
In our DFT code, on that code's own k-mesh, r²SCAN without rVV10 gives a gap of 3.48 eV and the hybrid with 35.3% exact exchange 5.84 eV. That share is 1/ε∞, with ε∞ = 2.83 from r²SCAN's linear response for F1-1, since this one's own ε∞ wasn't calculated. Adding the shift gives 5.77 eV.

S734, an ordered state, has 28 atoms in the cell that was calculated.
Relaxed:
P1; a 4.920, b 8.565, c 10.950, α 69.3, β 87.5, γ 87.8
Si 0.752 0.953 0.748
Si 0.210 0.044 0.253
Si 0.263 0.507 0.749
Si 0.723 0.825 0.313
Si 0.251 0.176 0.692
Si 0.767 0.702 0.611
Sn 0.174 0.694 0.986
Sn 0.854 0.323 0.006
Ge 0.736 0.504 0.250
Ge 0.221 0.290 0.394
O 0.455 0.380 0.265
O 0.077 0.629 0.633
O 0.737 0.880 0.630
O 0.038 0.876 0.280
O 0.675 0.723 0.467
O 0.371 0.255 0.542
O 0.574 0.567 0.718
O 0.945 0.428 0.386
O 0.119 0.108 0.374
O 0.945 0.115 0.694
O 0.446 0.020 0.772
O 0.532 0.992 0.264
O 0.639 0.708 0.233
O 0.245 0.315 0.760
O 0.157 0.510 0.890
O 0.897 0.503 0.105
O 0.159 0.183 0.114
O 0.851 0.814 0.879
Si has 4 O at 1.59–1.65 Å; Sn has 3 O at 2.02–2.23 Å; Ge has 4 O at 1.74–1.75 Å.
By those neighbours, the Si polyhedra share corners with one another and form sheets; the Sn polyhedra share edges with one another and form isolated groups; the Ge polyhedra share corners with one another and form chains. All the bonds between cations and anions together form a three-dimensional network.
Volume 15.40 Å³/atom. Energy +10.5 meV/atom above DFT's lowest, where the learned potential had +5.2 above its own lowest of these.
On the final k-mesh, 5×3×3, the largest force is 0.014 eV/Å.
The gap is 3.28 eV, and the smallest direct one 3.60 eV.
The valence top lies at X, and is, by the weights at the k-mesh's own edge, 56% O p, 24% Sn s and 17% Sn p. Its inverse masses along x, y and z are 0.48, 0.02 and 0.02 per electron mass.
The conduction bottom lies at Y, and is, by the weights at the k-mesh's own edge, 32% Sn p, 23% O s, 21% O p and 19% Ge s. Its inverse masses along x, y and z are 1.47, 1.25 and 1.45 per electron mass.
The relaxation and the bands in r²SCAN+rVV10 took 2221 s on 16 CPU cores (AMD EPYC).
In our DFT code, on that code's own k-mesh, r²SCAN without rVV10 gives a gap of 3.35 eV and the hybrid with 35.3% exact exchange 5.76 eV. That share is 1/ε∞, with ε∞ = 2.83 from r²SCAN's linear response for F1-1, since this one's own ε∞ wasn't calculated. Adding the shift gives 5.69 eV.

S736, an ordered state, has 28 atoms in the cell that was calculated.
Relaxed:
P21; a 8.230, b 4.869, c 11.102, α 90.0, β 110.7, γ 90.0
Si 2a 0.135 0.986 0.305
Si 2a 0.697 0.514 0.402
Si 2a 0.680 0.984 0.741
Sn 2a 0.680 0.592 0.998
Ge 2a 0.259 0.511 0.750
O 2a 0.418 0.426 0.898
O 2a 0.643 0.898 0.867
O 2a 0.178 0.922 0.456
O 2a 0.745 0.304 0.753
O 2a 0.280 0.340 0.619
O 2a 0.247 0.857 0.707
O 2a 0.830 0.806 0.715
O 2a 0.503 0.951 0.615
O 2a 0.067 0.416 0.774
Si has 4 O at 1.59–1.63 Å; Sn has 3 O at 2.03–2.29 Å; Ge has 4 O at 1.75 Å.
By those neighbours, the Si polyhedra share corners with one another and form chains; the Sn polyhedra share corners with one another and form chains; no two Ge share an anion. All the bonds between cations and anions together form a three-dimensional network.
Volume 14.86 Å³/atom. Energy +6.8 meV/atom above DFT's lowest, where the learned potential had +5.3 above its own lowest of these.
On the final k-mesh, 5×3×3, the largest force is 0.019 eV/Å.
The gap is 4.02 eV, and direct.
The valence top lies at B, and is, by the weights at the k-mesh's own edge, 54% O p, 24% Sn s and 17% Sn p. Its inverse masses along x, y and z are 0.13, 0.20 and 0.04 per electron mass.
The conduction bottom lies at B, and is, by the weights at the k-mesh's own edge, 31% Sn p, 25% O s, 20% O p, 15% Ge s and 6% Si s. Its inverse masses along x, y and z are 1.34, 1.55 and 1.34 per electron mass.
The relaxation and the bands in r²SCAN+rVV10 took 2333 s on 16 CPU cores (AMD EPYC).
In our DFT code, on that code's own k-mesh, r²SCAN without rVV10 gives a gap of 4.09 eV and the hybrid with 35.3% exact exchange 6.56 eV. That share is 1/ε∞, with ε∞ = 2.83 from r²SCAN's linear response for F1-1, since this one's own ε∞ wasn't calculated. Adding the shift gives 6.50 eV.

S737, an ordered state of polymorph S738, has 28 atoms in the cell that was calculated.
Relaxed:
P-1; a 4.902, b 8.340, c 10.923, α 70.4, β 88.6, γ 89.8
Si 2i 0.238 0.485 0.747
Si 2i 0.152 0.803 0.818
Si 2i 0.271 0.704 0.111
Sn 2i 0.626 0.698 0.500
Ge 2i 0.336 0.964 0.243
O 2i 0.922 0.426 0.777
O 2i 0.582 0.639 0.137
O 2i 0.247 0.897 0.113
O 2i 0.314 0.983 0.771
O 2i 0.182 0.701 0.971
O 2i 0.166 0.157 0.218
O 2i 0.268 0.682 0.739
O 2i 0.652 0.516 0.394
O 2i 0.712 0.193 0.608
Si has 4 O at 1.61–1.62 Å; Sn has 3 O at 2.08–2.22 Å; Ge has 4 O at 1.72–1.77 Å.
By those neighbours, the Si polyhedra share corners with one another and form chains; the Sn polyhedra share edges with one another and form isolated groups; no two Ge share an anion. All the bonds between cations and anions together form a three-dimensional network.
Volume 15.02 Å³/atom. Energy +9.1 meV/atom above DFT's lowest, where the learned potential had +5.3 above its own lowest of these.
On the final k-mesh, 5×3×3, the largest force is 0.020 eV/Å.
The gap is 3.59 eV, and the smallest direct one 4.04 eV.
The valence top lies at Y, and is, by the weights at the k-mesh's own edge, 55% O p, 24% Sn s and 18% Sn p. Its inverse masses along x, y and z are 0.73, 0.09 and 0.00 per electron mass.
The conduction bottom lies at Z, and is, by the weights at the k-mesh's own edge, 47% Sn p, 24% O s, 14% O p, 6% Ge s and 5% Si s. Its inverse masses along x, y and z are 1.58, 1.39 and 1.42 per electron mass.
The relaxation and the bands in r²SCAN+rVV10 took 7388 s on 16 CPU cores (Intel(R) Xeon(R) Processor).
In our DFT code, on that code's own k-mesh, r²SCAN without rVV10 gives a gap of 3.65 eV and the hybrid with 35.3% exact exchange 6.01 eV. That share is 1/ε∞, with ε∞ = 2.83 from r²SCAN's linear response for F1-1, since this one's own ε∞ wasn't calculated. Adding the shift gives 5.95 eV.

S738, an ordered state, has 28 atoms in the cell that was calculated.
Relaxed:
P1; a 4.906, b 8.356, c 10.971, α 70.2, β 88.8, γ 89.7
Si 0.434 0.417 0.555
Si 0.974 0.901 0.628
Si 0.112 0.794 0.919
Si 0.530 0.300 0.847
Si 0.023 0.110 0.990
Si 0.942 0.645 0.498
Sn 0.887 0.295 0.234
Sn 0.647 0.895 0.241
Ge 0.601 0.562 0.977
Ge 0.481 0.091 0.485
O 0.601 0.086 0.336
O 0.552 0.406 0.125
O 0.441 0.300 0.706
O 0.073 0.898 0.767
O 0.431 0.755 0.951
O 0.336 0.172 0.959
O 0.839 0.230 0.875
O 0.952 0.614 0.964
O 0.133 0.051 0.514
O 0.126 0.478 0.514
O 0.651 0.947 0.615
O 0.624 0.583 0.522
O 0.514 0.493 0.848
O 0.999 0.912 0.000
O 0.027 0.718 0.612
O 0.545 0.303 0.470
O 0.916 0.110 0.131
O 0.969 0.790 0.358
Si has 4 O at 1.60–1.63 Å; Sn has 3 O at 2.06–2.22 Å; Ge has 4 O at 1.72–1.77 Å.
By those neighbours, the Si polyhedra share corners with one another and form sheets; the Sn polyhedra share edges with one another and form isolated groups; no two Ge share an anion. All the bonds between cations and anions together form a three-dimensional network.
Volume 15.11 Å³/atom. Energy +9.6 meV/atom above DFT's lowest, where the learned potential had +5.4 above its own lowest of these.
On the final k-mesh, 5×3×3, the largest force is 0.034 eV/Å.
The gap is 3.50 eV, and the smallest direct one 3.90 eV.
The valence top lies at T_2, and is, by the weights at the k-mesh's own edge, 54% O p, 24% Sn s and 18% Sn p. Its inverse masses along x, y and z are 0.66, 0.10 and 0.02 per electron mass.
The conduction bottom lies at Z, and is, by the weights at the k-mesh's own edge, 43% Sn p, 24% O s, 16% O p, 10% Ge s and 4% Si s. Its inverse masses along x, y and z are 1.55, 1.29 and 1.39 per electron mass.
The relaxation and the bands in r²SCAN+rVV10 took 3103 s on 16 CPU cores (AMD EPYC).
In our DFT code, on that code's own k-mesh, r²SCAN without rVV10 gives a gap of 3.57 eV and the hybrid with 35.3% exact exchange 5.94 eV. That share is 1/ε∞, with ε∞ = 2.83 from r²SCAN's linear response for F1-1, since this one's own ε∞ wasn't calculated. Adding the shift gives 5.88 eV.
